# Permittivity and Born charges: TaTlRuO5, polymorph S9

The nominal charges in TaTlRuO5 are Ta +5, Tl +1, Ru +4 and O -2.

## The electrons' response

A steady field polarises the electrons while the nuclei stay where they are. Density-functional perturbation theory gives that response, local fields included, here in HSE06 in our DFT code, starting from a mesh of 9×4×2 k-points. The cell is the one that was relaxed for the vibrations, in r²SCAN+rVV10 with a Hubbard U of 3.64 eV on Ru, and the axes are its Cartesian ones. The gap in this run is 0.96 eV. Our DFT code warns that this mesh is coarse for a field, which can put ε∞ off by several percent.

It printed the following, with the sites numbered from 0 in the order O1, O2, O3, O4, O5, O6, O7, O8, O9, O10, O11, O12, O13, O14, O15, O16, O17, O18, O19, O20, Ru1, Ru2, Ru3, Ru4, Ta1, Ta2, Ta3, Ta4, Tl1, Tl2, Tl3, Tl4.

```
  ε∞ (high-frequency dielectric tensor):
        9.310248     0.000000    -0.000000
        0.000000     8.668495    -0.000000
       -0.000000    -0.000000     7.467272
  Born effective charges Z* (e; rows j = field, columns β = displacement):
    site 0:
        -2.13966   -0.00000    0.04812
        -0.00000   -3.20715   -0.00000
         0.29801   -0.00000   -3.17707
    site 1:
        -2.13966   -0.00000   -0.04812
         0.00000   -3.20715   -0.00000
        -0.29801    0.00000   -3.17707
    site 2:
        -2.06984    0.00000    0.65891
        -0.00000   -2.90749    0.00000
         0.76591   -0.00000   -2.40929
    site 3:
        -2.60884   -0.00000    1.19269
         0.00000   -2.65088   -0.00000
         1.07138   -0.00000   -3.16200
    site 4:
        -7.57124   -0.00000    0.11386
        -0.00000   -1.67385    0.00000
        -0.02814    0.00000   -2.70563
    site 5:
        -2.13966   -0.00000   -0.04812
         0.00000   -3.20715   -0.00000
        -0.29801    0.00000   -3.17707
    site 6:
        -2.41743   -0.00000    0.09460
         0.00000   -4.64668   -0.00000
         0.09996   -0.00000   -1.71708
    site 7:
        -2.60885   -0.00000   -1.19270
         0.00000   -2.65088   -0.00000
        -1.07138    0.00000   -3.16200
    site 8:
        -2.06984   -0.00000   -0.65890
        -0.00000   -2.90749    0.00000
        -0.76591   -0.00000   -2.40929
    site 9:
        -7.57124   -0.00000   -0.11386
         0.00000   -1.67385   -0.00000
         0.02814   -0.00000   -2.70563
    site 10:
        -2.41743   -0.00000    0.09460
         0.00000   -4.64668   -0.00000
         0.09996   -0.00000   -1.71708
    site 11:
        -2.41743    0.00000   -0.09460
        -0.00000   -4.64668    0.00000
        -0.09996    0.00000   -1.71708
    site 12:
        -2.60884   -0.00000    1.19269
         0.00000   -2.65088   -0.00000
         1.07138   -0.00000   -3.16200
    site 13:
        -2.06984    0.00000    0.65891
        -0.00000   -2.90749    0.00000
         0.76591   -0.00000   -2.40929
    site 14:
        -7.57124   -0.00000   -0.11386
         0.00000   -1.67385   -0.00000
         0.02814   -0.00000   -2.70563
    site 15:
        -2.41743    0.00000   -0.09460
        -0.00000   -4.64668    0.00000
        -0.09996    0.00000   -1.71708
    site 16:
        -2.13966   -0.00000    0.04812
        -0.00000   -3.20715   -0.00000
         0.29801   -0.00000   -3.17707
    site 17:
        -2.06984   -0.00000   -0.65890
        -0.00000   -2.90749    0.00000
        -0.76591   -0.00000   -2.40929
    site 18:
        -2.60885   -0.00000   -1.19270
         0.00000   -2.65088   -0.00000
        -1.07138    0.00000   -3.16200
    site 19:
        -7.57124   -0.00000    0.11386
        -0.00000   -1.67385    0.00000
        -0.02814    0.00000   -2.70563
    site 20:
         9.05284   -0.00000    2.20869
        -0.00000    5.96800    0.00000
         1.33547    0.00000    3.48984
    site 21:
         9.05283   -0.00000   -2.20869
         0.00000    5.96801   -0.00000
        -1.33547   -0.00000    3.48984
    site 22:
         9.05284   -0.00000    2.20869
        -0.00000    5.96800    0.00000
         1.33547    0.00000    3.48984
    site 23:
         9.05283   -0.00000   -2.20869
         0.00000    5.96801   -0.00000
        -1.33547   -0.00000    3.48984
    site 24:
         5.47221    0.00000    0.04775
        -0.00000    7.36339   -0.00000
        -0.35380   -0.00000    7.16419
    site 25:
         5.47220   -0.00000   -0.04775
         0.00000    7.36339   -0.00000
         0.35380   -0.00000    7.16419
    site 26:
         5.47220   -0.00000   -0.04775
         0.00000    7.36339   -0.00000
         0.35380   -0.00000    7.16419
    site 27:
         5.47221    0.00000    0.04775
        -0.00000    7.36339   -0.00000
        -0.35380   -0.00000    7.16419
    site 28:
         2.28197   -0.00000   -0.23647
        -0.00000    1.75465    0.00000
        -0.36166   -0.00000    2.51704
    site 29:
         2.28197    0.00000    0.23647
         0.00000    1.75465   -0.00000
         0.36166   -0.00000    2.51704
    site 30:
         2.28197    0.00000    0.23647
         0.00000    1.75465   -0.00000
         0.36166   -0.00000    2.51704
    site 31:
         2.28197   -0.00000   -0.23647
        -0.00000    1.75465    0.00000
        -0.36166   -0.00000    2.51704
  Z* charge neutrality: 3.631e-4 e pre-enforcement
```

The principal values of the electronic permittivity ε∞ are 7.467, 8.668 and 9.310, with a mean of 8.482. Their square roots, 2.733, 2.944 and 3.051, are the refractive indices well below the gap and above the vibrations.

The log of the vibrations tells of the spins and the U.

With spin, this code has no perturbation theory for an electric field in r²SCAN, so that is in the hybrid HSE06, without a U, on the same structure and in the same spin order.

## Born charges

A Born charge Z*(αβ) is the dipole along α that appears for each Å that the atom moves along β, which is also the force along β in a field along α. The charges have to sum to zero over the cell. Our DFT code's raw ones missed that by 0.00036 e, which it took off itself. The printed tensors come to the following in e, for one atom of each site:

| Site | Atoms | Mean | Principal values of the symmetric part |
| --- | --- | --- | --- |
| O1 | 4 | -2.841 | -3.21 -3.21 -2.11 |
| O3 | 4 | -2.462 | -2.97 -2.91 -1.51 |
| O4 | 4 | -2.807 | -4.05 -2.65 -1.72 |
| O5 | 4 | -3.984 | -7.57 -2.71 -1.67 |
| O7 | 4 | -2.927 | -4.65 -2.43 -1.70 |
| Ru1 | 4 | 6.170 | 2.97 5.97 9.57 |
| Ta1 | 4 | 6.667 | 5.46 7.18 7.36 |
| Tl1 | 4 | 2.185 | 1.75 2.08 2.72 |

The mean Born charges are -3.00 on O (nominally -2), +6.17 on Ru (nominally +4), +6.67 on Ta (nominally +5) and +2.18 on Tl (nominally +1). A Born charge differs from the ion's own charge because electrons shift along the bonds as their lengths change. The nominal charges are only those assumed for the formula, and needn't be the ions' own.

## The lattice's part

In a slow field the ions move too, along the modes that were calculated for the vibrations at Γ. A mode with the mass-weighted eigenvector e has the dipole p(α) = Σ Z*(αβ) e(β)/√m, summed over the atoms, and adds 4π(e²/4πε₀) p(α) p(β)/(V ω²) to the permittivity, where e²/4πε₀ = 14.400 eV Å.

For the mode that adds most, at 274 cm⁻¹ (B2u), |p|² is 6.56141 e²/amu, ω² is 0.27615 eV/Å²/amu and V is 383.00 Å³. So it adds 4π × 14.400 × 6.56141/(383.00 × 0.27615) = 11.226 to the trace, or 3.742 to the mean. All the real modes that carry a dipole follow.

| cm⁻¹ | Symmetry | Dipole p (e/√amu) | Δε xx | yy | zz | yz | xz | xy | Mean |
| --- | --- | --- | --- | --- | --- | --- | --- | --- | --- |
| 46.3 | B2u | 0.0000 -0.2169 0.0000 | 0.000 | 2.815 | 0.000 | 0.000 | 0.000 | 0.000 | 0.938 |
| 51.9 | B1u | 0.0000 0.0000 -0.0175 | 0.000 | 0.000 | 0.015 | 0.000 | 0.000 | 0.000 | 0.005 |
| 73.1 | B1u | 0.0000 0.0000 0.2101 | 0.000 | 0.000 | 1.062 | 0.000 | 0.000 | 0.000 | 0.354 |
| 74.3 | B3u | 0.0152 0.0000 0.0000 | 0.005 | 0.000 | 0.000 | 0.000 | 0.000 | 0.000 | 0.002 |
| 89.1 | B3u | 0.4293 0.0000 0.0000 | 2.980 | 0.000 | 0.000 | 0.000 | 0.000 | 0.000 | 0.993 |
| 105.7 | B3u | -0.0696 0.0000 0.0000 | 0.056 | 0.000 | 0.000 | 0.000 | 0.000 | 0.000 | 0.019 |
| 112.0 | B1u | 0.0000 0.0000 -0.3244 | 0.000 | 0.000 | 1.077 | 0.000 | 0.000 | 0.000 | 0.359 |
| 122.2 | B3u | -0.3167 0.0000 0.0000 | 0.863 | 0.000 | 0.000 | 0.000 | 0.000 | 0.000 | 0.288 |
| 124.9 | B2u | 0.0000 0.3293 0.0000 | 0.000 | 0.893 | 0.000 | 0.000 | 0.000 | 0.000 | 0.298 |
| 197.3 | B1u | 0.0000 0.0000 1.1450 | 0.000 | 0.000 | 4.329 | 0.000 | 0.000 | 0.000 | 1.443 |
| 223.6 | B3u | -0.0062 0.0000 0.0000 | 0.000 | 0.000 | 0.000 | 0.000 | 0.000 | 0.000 | 0.000 |
| 264.8 | B1u | 0.0000 0.0000 -0.0344 | 0.000 | 0.000 | 0.002 | 0.000 | 0.000 | 0.000 | 0.001 |
| 274.0 | B2u | 0.0000 -2.5615 0.0000 | 0.000 | 11.226 | 0.000 | 0.000 | 0.000 | 0.000 | 3.742 |
| 289.3 | B3u | 0.1697 0.0000 0.0000 | 0.044 | 0.000 | 0.000 | 0.000 | 0.000 | 0.000 | 0.015 |
| 290.4 | B1u | 0.0000 0.0000 -0.0565 | 0.000 | 0.000 | 0.005 | 0.000 | 0.000 | 0.000 | 0.002 |
| 320.0 | B3u | -1.5256 0.0000 0.0000 | 2.920 | 0.000 | 0.000 | 0.000 | 0.000 | 0.000 | 0.973 |
| 332.0 | B2u | 0.0000 -1.0343 0.0000 | 0.000 | 1.247 | 0.000 | 0.000 | 0.000 | 0.000 | 0.416 |
| 333.2 | B1u | 0.0000 0.0000 1.8012 | 0.000 | 0.000 | 3.755 | 0.000 | 0.000 | 0.000 | 1.252 |
| 341.8 | B3u | 2.3916 0.0000 0.0000 | 6.289 | 0.000 | 0.000 | 0.000 | 0.000 | 0.000 | 2.096 |
| 395.1 | B1u | 0.0000 0.0000 -2.1179 | 0.000 | 0.000 | 3.691 | 0.000 | 0.000 | 0.000 | 1.230 |
| 412.0 | B1u | 0.0000 0.0000 -0.2290 | 0.000 | 0.000 | 0.040 | 0.000 | 0.000 | 0.000 | 0.013 |
| 425.2 | B3u | 0.9370 0.0000 0.0000 | 0.624 | 0.000 | 0.000 | 0.000 | 0.000 | 0.000 | 0.208 |
| 452.7 | B1u | 0.0000 0.0000 0.5181 | 0.000 | 0.000 | 0.168 | 0.000 | 0.000 | 0.000 | 0.056 |
| 466.5 | B1u | 0.0000 0.0000 -0.1023 | 0.000 | 0.000 | 0.006 | 0.000 | 0.000 | 0.000 | 0.002 |
| 468.0 | B3u | 1.3626 0.0000 0.0000 | 1.089 | 0.000 | 0.000 | 0.000 | 0.000 | 0.000 | 0.363 |
| 475.4 | B2u | 0.0000 0.0312 0.0000 | 0.000 | 0.001 | 0.000 | 0.000 | 0.000 | 0.000 | 0.000 |
| 492.8 | B3u | 3.2876 0.0000 0.0000 | 5.717 | 0.000 | 0.000 | 0.000 | 0.000 | 0.000 | 1.906 |
| 507.4 | B3u | 1.0633 0.0000 0.0000 | 0.564 | 0.000 | 0.000 | 0.000 | 0.000 | 0.000 | 0.188 |
| 523.7 | B2u | 0.0000 2.6199 0.0000 | 0.000 | 3.216 | 0.000 | 0.000 | 0.000 | 0.000 | 1.072 |
| 582.2 | B3u | -1.1263 0.0000 0.0000 | 0.481 | 0.000 | 0.000 | 0.000 | 0.000 | 0.000 | 0.160 |
| 590.9 | B1u | 0.0000 0.0000 -0.6280 | 0.000 | 0.000 | 0.145 | 0.000 | 0.000 | 0.000 | 0.048 |
| 640.0 | B1u | 0.0000 0.0000 -1.0420 | 0.000 | 0.000 | 0.341 | 0.000 | 0.000 | 0.000 | 0.114 |
| 646.2 | B2u | 0.0000 0.7467 0.0000 | 0.000 | 0.172 | 0.000 | 0.000 | 0.000 | 0.000 | 0.057 |
| 666.3 | B3u | -0.0778 0.0000 0.0000 | 0.002 | 0.000 | 0.000 | 0.000 | 0.000 | 0.000 | 0.001 |
| 713.5 | B3u | -0.2609 0.0000 0.0000 | 0.017 | 0.000 | 0.000 | 0.000 | 0.000 | 0.000 | 0.006 |
| 715.6 | B1u | 0.0000 0.0000 0.5387 | 0.000 | 0.000 | 0.073 | 0.000 | 0.000 | 0.000 | 0.024 |
| 769.2 | B1u | 0.0000 0.0000 -0.1436 | 0.000 | 0.000 | 0.004 | 0.000 | 0.000 | 0.000 | 0.001 |

With ε∞, the static permittivity is:

```
30.961   0.000   0.000
 0.000  28.237   0.000
 0.000   0.000  22.180
```

Its principal values are 22.18, 28.24 and 30.96, with a mean of 27.13, of which the lattice gives 69%. It is the value at fixed cell shape, harmonic and at 0 K.

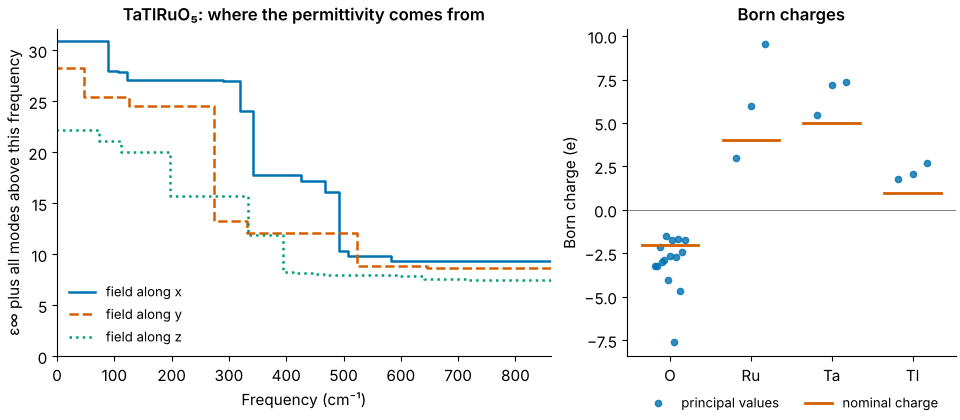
Left: the diagonal entries of the permittivity of polymorph S9 of TaTlRuO5, as ε∞ plus what each real polar mode adds, summed from the highest mode down, so that they reach the static values at zero frequency. Right: the three principal values of the Born charge of each site, by element.

## Longitudinal modes

A long longitudinal wave of polarisation carries its own field, which stiffens it. For a wave along the unit vector q, the dynamical matrix gains 4π(e²/4πε₀) (q·p)(q·p)′/(V q·ε∞·q) between any two polar modes. The table has the polar modes' frequencies in cm⁻¹, in order, without that field and for waves along each axis. A row needn't be one mode throughout, since the field mixes them.

| No field | q along x | q along y | q along z |
| --- | --- | --- | --- |
| 46.3 | 46.3 | 48.8 | 46.3 |
| 51.9 | 51.9 | 51.9 | 51.9 |
| 73.1 | 73.1 | 73.1 | 74.3 |
| 74.3 | 74.3 | 74.3 | 74.7 |
| 89.1 | 93.4 | 89.1 | 89.1 |
| 105.7 | 105.8 | 105.7 | 105.7 |
| 112.0 | 112.0 | 112.0 | 114.7 |
| 122.2 | 124.3 | 122.2 | 122.2 |
| 124.9 | 124.9 | 126.9 | 124.9 |
| 197.3 | 197.3 | 197.3 | 217.8 |
| 223.6 | 223.6 | 223.6 | 223.6 |
| 264.8 | 264.8 | 264.8 | 264.9 |
| 274.0 | 274.0 | 289.3 | 274.0 |
| 289.3 | 289.4 | 290.4 | 289.3 |
| 290.4 | 290.4 | 319.8 | 290.4 |
| 320.0 | 325.1 | 320.0 | 320.0 |
| 332.0 | 332.0 | 333.2 | 332.0 |
| 333.2 | 333.2 | 341.8 | 341.8 |
| 341.8 | 382.2 | 382.4 | 356.0 |
| 395.1 | 395.1 | 395.1 | 411.8 |
| 412.0 | 412.0 | 412.0 | 425.2 |
| 425.2 | 429.8 | 425.2 | 448.9 |
| 452.7 | 452.7 | 452.7 | 466.4 |
| 466.5 | 466.5 | 466.5 | 468.0 |
| 468.0 | 471.6 | 468.0 | 475.4 |
| 475.4 | 475.4 | 475.4 | 492.8 |
| 492.8 | 506.1 | 492.8 | 507.4 |
| 507.4 | 523.7 | 507.4 | 517.9 |
| 523.7 | 573.7 | 582.2 | 523.7 |
| 582.2 | 590.9 | 590.9 | 582.2 |
| 590.9 | 640.0 | 622.4 | 599.3 |
| 640.0 | 646.2 | 640.0 | 646.2 |
| 646.2 | 666.2 | 666.3 | 666.3 |
| 666.3 | 709.5 | 682.6 | 668.8 |
| 713.5 | 715.6 | 713.5 | 713.5 |
| 715.6 | 745.1 | 715.6 | 724.4 |
| 769.2 | 769.2 | 769.2 | 769.7 |

The Lyddane–Sachs–Teller relation checks the bookkeeping: the product of the squared frequencies with the field, over that without it, has to equal ε(0)/ε∞ along q. Along x the product is 3.326, and 30.961/9.310 = 3.326. Along y the product is 3.257, and 28.237/8.668 = 3.257. Along z the product is 2.970, and 22.180/7.467 = 2.970.

Over all directions the highest polar vibration reaches 770 cm⁻¹, against 769 without the field.

## Error bars

The response was calculated again on the same structure on a mesh of 6×3×2, to see how much rests on the k-points. That run printed:

```
  ε∞ (high-frequency dielectric tensor):
        9.247986    -0.000000    -0.000003
        0.000000     8.477837    -0.000000
       -0.000003     0.000000     7.532222
  Born effective charges Z* (e; rows j = field, columns β = displacement):
    site 0:
        -2.14147    0.00000    0.04042
         0.00000   -3.20644   -0.00000
         0.30999    0.00000   -3.16916
    site 1:
        -2.14147   -0.00000   -0.04042
        -0.00000   -3.20644   -0.00000
        -0.30999    0.00000   -3.16915
    site 2:
        -2.06659   -0.00000    0.65621
        -0.00000   -2.90331    0.00000
         0.76231   -0.00000   -2.41585
    site 3:
        -2.61139   -0.00000    1.19534
        -0.00000   -2.64724    0.00000
         1.06453    0.00000   -3.16594
    site 4:
        -7.57532   -0.00000    0.11064
         0.00000   -1.67005   -0.00000
        -0.03448   -0.00000   -2.74011
    site 5:
        -2.14147   -0.00000   -0.04042
        -0.00000   -3.20644   -0.00000
        -0.30999    0.00000   -3.16915
    site 6:
        -2.41803   -0.00000    0.10350
        -0.00000   -4.64465    0.00000
         0.10571    0.00000   -1.71522
    site 7:
        -2.61138    0.00000   -1.19533
        -0.00000   -2.64724   -0.00000
        -1.06453   -0.00000   -3.16594
    site 8:
        -2.06659    0.00000   -0.65622
         0.00000   -2.90331   -0.00000
        -0.76231   -0.00000   -2.41584
    site 9:
        -7.57532    0.00000   -0.11064
        -0.00000   -1.67006   -0.00000
         0.03449   -0.00000   -2.74012
    site 10:
        -2.41803   -0.00000    0.10350
        -0.00000   -4.64465    0.00000
         0.10571    0.00000   -1.71522
    site 11:
        -2.41803   -0.00000   -0.10350
        -0.00000   -4.64465    0.00000
        -0.10571   -0.00000   -1.71522
    site 12:
        -2.61139   -0.00000    1.19534
        -0.00000   -2.64724    0.00000
         1.06453    0.00000   -3.16594
    site 13:
        -2.06659   -0.00000    0.65621
        -0.00000   -2.90331    0.00000
         0.76231   -0.00000   -2.41585
    site 14:
        -7.57532    0.00000   -0.11064
        -0.00000   -1.67006   -0.00000
         0.03449   -0.00000   -2.74012
    site 15:
        -2.41803   -0.00000   -0.10350
        -0.00000   -4.64465    0.00000
        -0.10571   -0.00000   -1.71522
    site 16:
        -2.14147    0.00000    0.04042
         0.00000   -3.20644   -0.00000
         0.30999    0.00000   -3.16916
    site 17:
        -2.06659    0.00000   -0.65622
         0.00000   -2.90331   -0.00000
        -0.76231   -0.00000   -2.41584
    site 18:
        -2.61138    0.00000   -1.19533
        -0.00000   -2.64724   -0.00000
        -1.06453   -0.00000   -3.16594
    site 19:
        -7.57532   -0.00000    0.11064
         0.00000   -1.67005   -0.00000
        -0.03448   -0.00000   -2.74011
    site 20:
         9.05659    0.00000    2.21201
        -0.00000    5.95571    0.00000
         1.35205   -0.00000    3.51258
    site 21:
         9.05660    0.00000   -2.21201
         0.00000    5.95572   -0.00000
        -1.35205    0.00000    3.51258
    site 22:
         9.05659    0.00000    2.21201
        -0.00000    5.95571    0.00000
         1.35205   -0.00000    3.51258
    site 23:
         9.05660    0.00000   -2.21201
         0.00000    5.95572   -0.00000
        -1.35205    0.00000    3.51258
    site 24:
         5.47116    0.00000    0.06608
         0.00000    7.36240    0.00000
        -0.36110   -0.00000    7.15571
    site 25:
         5.47117    0.00000   -0.06608
        -0.00000    7.36240    0.00000
         0.36110   -0.00000    7.15570
    site 26:
         5.47117    0.00000   -0.06608
        -0.00000    7.36240    0.00000
         0.36110   -0.00000    7.15570
    site 27:
         5.47116    0.00000    0.06608
         0.00000    7.36240    0.00000
        -0.36110   -0.00000    7.15571
    site 28:
         2.28503    0.00000   -0.23450
        -0.00000    1.75357    0.00000
        -0.36010   -0.00000    2.53799
    site 29:
         2.28503   -0.00000    0.23450
        -0.00000    1.75357    0.00000
         0.36010    0.00000    2.53800
    site 30:
         2.28503   -0.00000    0.23450
        -0.00000    1.75357    0.00000
         0.36010    0.00000    2.53800
    site 31:
         2.28503    0.00000   -0.23450
        -0.00000    1.75357    0.00000
        -0.36010   -0.00000    2.53799
  Z* charge neutrality: 3.547e-4 e pre-enforcement
```

Its mean ε∞ is 8.4193, and its Born charges differ from the first run's by at most 0.035 e. Our DFT code warns that this run's mesh is coarse for a field.

The mean of ε∞ is 8.48 ± 0.07. Worked out again, it changes by 0.063 with the field's response from the other k-mesh.

The mean static permittivity is 27.1 ± 0.1. Worked out again, it changes by 0.02 with every frequency raised by 0.04%, as the tests moved the first frozen mode, with its noise added in quadrature; by 0.03 with the field's response from the other k-mesh. In quadrature those give 0.04.

By our DFT code's own warning the response is unsettled on its k-mesh, so the true error from the mesh may be several times these bars.

The error bars are numerical, and rounded up. They leave out the functional's own error, which is usually the larger, and all effects of temperature.

```
Our DFT code, HSE06 with spin, ε∞ and the Born charges: 32 atoms (Pnma at rest), 6×3×2 k-points, 500 eV, 6.7 min on one NVIDIA H100 GPU
Our DFT code, HSE06 with spin, ε∞ and the Born charges on the finer mesh: 32 atoms (Pnma at rest), 9×4×2 k-points, 500 eV, 13.2 min on one NVIDIA H100 GPU
```

## Limits

The static value is harmonic, at 0 K and fixed cell shape, and leaves out any conduction by ions or electrons.
